# Inelastic neutron scattering: Au5I4Cl, polymorph F1

The nominal charges in Au5I4Cl are Au +1, I -1 and Cl -1.

The phonons here are calculated in the learned interatomic potential that was used for the structure search.

A neutron that creates a phonon loses that phonon's energy, so the scattering at each momentum transfer Q maps the spectrum. For one mode of angular frequency ω and eigenvector e, the strength is |Σ b·exp(−Q·U·Q/2)·(Q·e)/√m|²·(n + 1)·ħ/(2ω). Σ runs over the primitive cell's N atoms, b is the natural element's coherent scattering length in pymatgen's table, U the atom's mean square displacement, m its mass and n the mode's occupation. The dynamical matrix is taken at Q with the atoms' positions in its phases, so e already holds the phase factor through which the atoms interfere. S(Q, E) is the sum of the strengths in an energy bin, averaged over the directions of Q, and divided by N and by the bin's width. Modes under 0.1 THz are left out.

Polymorph F1 is an ensemble of orderings. This covers ordering F1-219 (P1, 40 atoms), ordering F1-58 (P1, 40 atoms), ordering F1-128 (P1, 40 atoms) and ordering F1-1 (P1, 40 atoms), which stand for 35%, 33%, 19% and 13% of its weight at 300 K, each for itself and for any uncalculated orderings that are assigned to it.

## Ordering F1-219

The phonons are the learned potential's, from a supercell of 1480 atoms. In each of 40 shells of Q, 0.25 1/Å thick, 100 vectors were drawn at random. The table gives S(Q, E) in thousandths of fm² per meV and atom, averaged over ranges of Q in 1/Å. Empty rows are skipped. Below the optical modes the scattering comes from few of the vectors, and is the least sure. Warming fills the low modes, but its thermal factor also weakens every one-phonon line, so the warm spectrum can lie under the cold one at high energies.

| Energy (meV) | 20 K, Q 0 to 2 | 20 K, Q 2 to 4 | 20 K, Q 4 to 6 | 20 K, Q 6 to 8 | 20 K, Q 8 to 10 | 300 K, Q 2 to 10 |
| --- | --- | --- | --- | --- | --- | --- |
| 0.0 to 1.0 | 2.2 | 44.1 | 67.8 | 165.0 | 406.2 | 496.9 |
| 1.0 to 2.0 | 12.3 | 105.9 | 369.1 | 510.6 | 840.1 | 1280.0 |
| 2.0 to 2.9 | 18.8 | 199.0 | 474.3 | 886.9 | 1265.1 | 1545.8 |
| 2.9 to 3.9 | 16.6 | 217.1 | 517.2 | 904.8 | 1305.6 | 1391.3 |
| 3.9 to 4.9 | 11.6 | 116.9 | 309.7 | 531.0 | 764.7 | 698.7 |
| 4.9 to 5.9 | 13.4 | 120.1 | 294.8 | 561.4 | 837.2 | 597.7 |
| 5.9 to 6.9 | 9.2 | 79.7 | 193.0 | 353.0 | 545.8 | 345.6 |
| 6.9 to 7.8 | 9.1 | 68.9 | 178.8 | 305.4 | 477.2 | 279.5 |
| 7.8 to 8.8 | 8.9 | 52.5 | 132.6 | 232.1 | 333.8 | 188.0 |
| 8.8 to 9.8 | 5.6 | 24.7 | 71.8 | 122.2 | 164.0 | 91.2 |
| 10.8 to 11.8 | 5.5 | 39.5 | 99.6 | 166.9 | 242.8 | 87.5 |
| 11.8 to 12.7 | 12.2 | 83.2 | 211.0 | 345.7 | 464.3 | 180.0 |
| 13.7 to 14.7 | 0.7 | 5.2 | 13.0 | 25.6 | 35.0 | 12.5 |
| 14.7 to 15.7 | 0.9 | 6.4 | 16.8 | 30.7 | 46.5 | 15.4 |
| 15.7 to 16.7 | 0.9 | 7.1 | 17.4 | 28.3 | 45.2 | 14.5 |
| 16.7 to 17.6 | 1.1 | 8.3 | 21.0 | 36.6 | 60.1 | 17.7 |
| 17.6 to 18.6 | 0.5 | 3.7 | 9.3 | 17.0 | 27.2 | 7.5 |
| 18.6 to 19.6 | 0.5 | 3.7 | 7.9 | 14.8 | 23.0 | 6.1 |
| 19.6 to 20.6 | 1.6 | 12.9 | 30.7 | 55.0 | 87.1 | 21.4 |
| 20.6 to 21.6 | 1.3 | 10.4 | 24.2 | 45.1 | 71.2 | 17.0 |
| 21.6 to 22.5 | 1.0 | 6.7 | 15.7 | 28.0 | 45.2 | 10.7 |
| 22.5 to 23.5 | 0.4 | 2.2 | 5.1 | 9.1 | 15.7 | 3.5 |
| 23.5 to 24.5 | 1.6 | 8.2 | 20.2 | 37.8 | 60.2 | 14.0 |
| 24.5 to 25.5 | 1.5 | 6.8 | 16.4 | 33.5 | 53.2 | 11.9 |
| 25.5 to 26.4 | 1.5 | 4.5 | 12.5 | 26.3 | 39.7 | 9.2 |
| 27.4 to 28.4 | 0.8 | 4.8 | 13.9 | 21.9 | 29.4 | 6.0 |
| 28.4 to 29.4 | 6.6 | 33.7 | 89.9 | 156.4 | 217.1 | 42.1 |
| 36.2 to 37.2 | 1.6 | 9.9 | 26.6 | 51.0 | 70.0 | 12.6 |
| 37.2 to 38.2 | 4.6 | 25.5 | 66.7 | 122.9 | 171.0 | 31.6 |

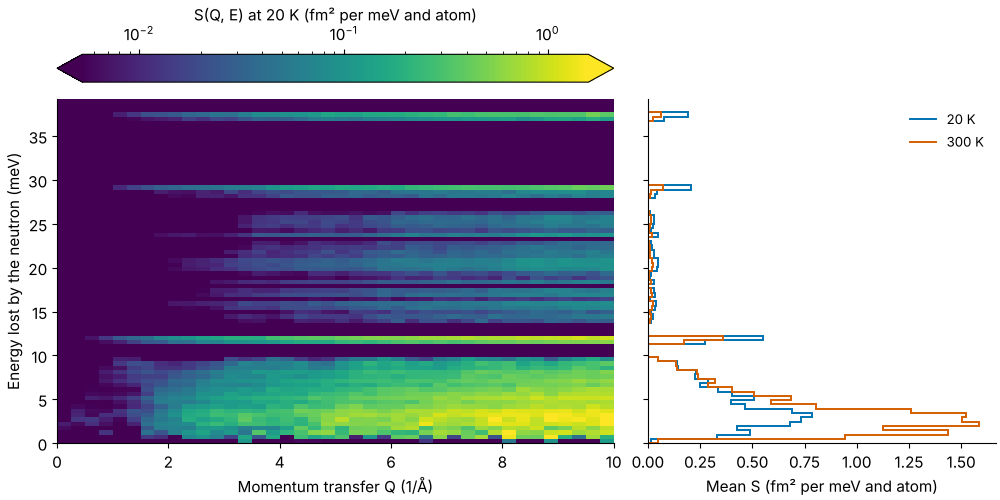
The coherent one-phonon scattering by a powder of ordering F1-219 at 20 K (left, on a logarithmic scale), and its mean over Q from 2 to 10 1/Å at two temperatures (right). The speckle comes from sampling 100 vectors in each shell of Q.

These are the peaks of the mean spectrum at 20 K. A peak is a bin, 0.49 meV wide, that stands over three combined standard errors above the dip between it and any higher one. The search starts after the first bin that lies wholly above 0.1 THz, and at most the ten highest are listed.

| Energy (meV) | THz | S (fm² per meV and atom) | Standard error of S over ten batches of directions |
| --- | --- | --- | --- |
| 3.2 | 0.77 | 0.7841 | ±0.0099 |
| 5.1 | 1.24 | 0.5058 | ±0.0081 |
| 7.1 | 1.72 | 0.2874 | ±0.0052 |
| 12.0 | 2.90 | 0.5521 | ±0.0080 |
| 15.9 | 3.85 | 0.0411 | ±0.0006 |
| 16.9 | 4.09 | 0.0347 | ±0.0008 |
| 20.3 | 4.92 | 0.0501 | ±0.0010 |
| 23.8 | 5.74 | 0.0485 | ±0.0011 |
| 29.1 | 7.05 | 0.2073 | ±0.0024 |
| 37.5 | 9.06 | 0.1930 | ±0.0055 |

## Ordering F1-58

The phonons are the learned potential's, from a supercell of 1480 atoms. In each of 40 shells of Q, 0.25 1/Å thick, 100 vectors were drawn at random. The table gives S(Q, E) in thousandths of fm² per meV and atom, averaged over ranges of Q in 1/Å. Empty rows are skipped. Below the optical modes the scattering comes from few of the vectors, and is the least sure. Warming fills the low modes, but its thermal factor also weakens every one-phonon line, so the warm spectrum can lie under the cold one at high energies.

| Energy (meV) | 20 K, Q 0 to 2 | 20 K, Q 2 to 4 | 20 K, Q 4 to 6 | 20 K, Q 6 to 8 | 20 K, Q 8 to 10 | 300 K, Q 2 to 10 |
| --- | --- | --- | --- | --- | --- | --- |
| 0.0 to 1.0 | 2.2 | 56.4 | 73.4 | 139.4 | 432.8 | 526.5 |
| 1.0 to 2.0 | 12.8 | 100.0 | 367.8 | 552.2 | 876.6 | 1313.7 |
| 2.0 to 3.0 | 18.0 | 193.1 | 466.8 | 853.3 | 1209.3 | 1504.4 |
| 3.0 to 4.0 | 16.5 | 216.1 | 515.1 | 899.9 | 1295.9 | 1391.7 |
| 4.0 to 5.0 | 11.8 | 116.2 | 305.8 | 522.6 | 757.2 | 685.4 |
| 5.0 to 6.0 | 12.5 | 115.9 | 285.6 | 536.0 | 802.0 | 574.9 |
| 6.0 to 6.9 | 9.3 | 76.8 | 185.1 | 354.6 | 533.4 | 337.3 |
| 6.9 to 7.9 | 10.5 | 74.6 | 197.5 | 331.7 | 520.0 | 304.9 |
| 7.9 to 8.9 | 8.8 | 52.3 | 136.1 | 241.9 | 334.8 | 188.8 |
| 8.9 to 9.9 | 3.6 | 13.9 | 38.6 | 62.9 | 95.4 | 49.9 |
| 10.9 to 11.9 | 8.2 | 53.0 | 135.5 | 238.4 | 332.2 | 120.9 |
| 11.9 to 12.9 | 9.3 | 65.8 | 169.1 | 274.1 | 371.4 | 147.1 |
| 12.9 to 13.9 | 0.2 | 1.8 | 4.0 | 7.5 | 10.7 | 4.1 |
| 13.9 to 14.9 | 0.7 | 5.0 | 14.5 | 27.3 | 37.1 | 13.5 |
| 14.9 to 15.9 | 0.7 | 4.9 | 12.4 | 22.8 | 34.6 | 11.6 |
| 15.9 to 16.9 | 1.2 | 9.1 | 22.4 | 40.4 | 64.8 | 19.8 |
| 16.9 to 17.9 | 0.3 | 2.5 | 5.9 | 11.2 | 18.3 | 5.4 |
| 17.9 to 18.9 | 0.8 | 5.9 | 14.1 | 25.1 | 38.7 | 11.7 |
| 18.9 to 19.8 | 0.9 | 7.2 | 17.6 | 28.7 | 50.3 | 12.4 |
| 19.8 to 20.8 | 1.7 | 12.7 | 30.3 | 53.8 | 83.5 | 21.3 |
| 20.8 to 21.8 | 0.9 | 6.4 | 15.2 | 26.5 | 43.7 | 10.8 |
| 21.8 to 22.8 | 1.4 | 10.5 | 22.7 | 43.3 | 69.9 | 15.6 |
| 22.8 to 23.8 | 0.8 | 4.5 | 11.1 | 19.6 | 32.5 | 7.8 |
| 23.8 to 24.8 | 1.3 | 6.0 | 14.5 | 31.1 | 46.8 | 11.1 |
| 24.8 to 25.8 | 1.4 | 5.6 | 15.1 | 30.3 | 47.7 | 10.7 |
| 25.8 to 26.8 | 0.9 | 2.4 | 6.8 | 13.8 | 20.8 | 4.9 |
| 27.8 to 28.8 | 1.8 | 9.7 | 25.6 | 42.0 | 59.7 | 12.0 |
| 28.8 to 29.8 | 5.5 | 29.3 | 77.8 | 132.7 | 183.2 | 35.5 |
| 36.7 to 37.7 | 4.5 | 26.2 | 69.4 | 129.7 | 180.0 | 34.9 |
| 37.7 to 38.7 | 1.6 | 8.6 | 22.5 | 41.4 | 59.1 | 10.8 |

These are the peaks of the mean spectrum at 20 K. A peak is a bin, 0.50 meV wide, that stands over three combined standard errors above the dip between it and any higher one. The search starts after the first bin that lies wholly above 0.1 THz, and at most the ten highest are listed.

| Energy (meV) | THz | S (fm² per meV and atom) | Standard error of S over ten batches of directions |
| --- | --- | --- | --- |
| 3.2 | 0.78 | 0.7628 | ±0.0106 |
| 5.2 | 1.26 | 0.4677 | ±0.0064 |
| 7.2 | 1.74 | 0.3155 | ±0.0071 |
| 12.2 | 2.94 | 0.4402 | ±0.0070 |
| 16.1 | 3.90 | 0.0461 | ±0.0010 |
| 19.1 | 4.62 | 0.0446 | ±0.0010 |
| 20.6 | 4.98 | 0.0522 | ±0.0010 |
| 22.6 | 5.46 | 0.0449 | ±0.0008 |
| 29.0 | 7.02 | 0.1175 | ±0.0016 |
| 37.5 | 9.06 | 0.1367 | ±0.0036 |

## Ordering F1-128

The phonons are the learned potential's, from a supercell of 1480 atoms. In each of 40 shells of Q, 0.25 1/Å thick, 100 vectors were drawn at random. The table gives S(Q, E) in thousandths of fm² per meV and atom, averaged over ranges of Q in 1/Å. Empty rows are skipped. Below the optical modes the scattering comes from few of the vectors, and is the least sure. Warming fills the low modes, but its thermal factor also weakens every one-phonon line, so the warm spectrum can lie under the cold one at high energies.

| Energy (meV) | 20 K, Q 0 to 2 | 20 K, Q 2 to 4 | 20 K, Q 4 to 6 | 20 K, Q 6 to 8 | 20 K, Q 8 to 10 | 300 K, Q 2 to 10 |
| --- | --- | --- | --- | --- | --- | --- |
| 0.0 to 1.0 | 2.2 | 46.7 | 85.4 | 149.2 | 413.7 | 521.7 |
| 1.0 to 2.0 | 13.5 | 115.8 | 386.7 | 604.1 | 907.4 | 1383.1 |
| 2.0 to 3.0 | 19.3 | 202.9 | 488.5 | 893.3 | 1311.3 | 1546.7 |
| 3.0 to 3.9 | 15.1 | 206.9 | 494.7 | 848.4 | 1229.2 | 1317.8 |
| 3.9 to 4.9 | 11.5 | 116.2 | 308.4 | 526.1 | 738.6 | 690.4 |
| 4.9 to 5.9 | 13.6 | 122.5 | 298.3 | 572.5 | 858.7 | 605.0 |
| 5.9 to 6.9 | 9.1 | 76.3 | 189.5 | 346.3 | 532.9 | 333.0 |
| 6.9 to 7.9 | 10.0 | 70.8 | 182.2 | 307.3 | 483.2 | 285.5 |
| 7.9 to 8.9 | 7.9 | 48.7 | 124.6 | 228.7 | 325.6 | 175.5 |
| 8.9 to 9.8 | 5.5 | 24.9 | 68.1 | 111.9 | 159.3 | 86.5 |
| 10.8 to 11.8 | 5.2 | 35.0 | 84.8 | 131.7 | 183.2 | 67.8 |
| 11.8 to 12.8 | 12.6 | 87.3 | 224.2 | 378.7 | 516.2 | 193.8 |
| 13.8 to 14.8 | 0.8 | 5.6 | 13.9 | 27.1 | 36.3 | 13.8 |
| 14.8 to 15.8 | 1.1 | 7.7 | 20.4 | 36.4 | 56.7 | 18.3 |
| 15.8 to 16.7 | 1.0 | 7.9 | 19.5 | 33.6 | 55.7 | 17.1 |
| 16.7 to 17.7 | 0.7 | 5.2 | 12.3 | 22.2 | 36.5 | 10.7 |
| 17.7 to 18.7 | 0.7 | 4.6 | 11.8 | 21.5 | 32.9 | 9.5 |
| 18.7 to 19.7 | 1.1 | 9.1 | 22.4 | 36.3 | 58.9 | 13.9 |
| 19.7 to 20.7 | 1.0 | 7.5 | 18.0 | 32.4 | 50.6 | 12.7 |
| 20.7 to 21.7 | 0.8 | 6.2 | 13.7 | 26.6 | 40.6 | 10.0 |
| 21.7 to 22.6 | 1.8 | 13.1 | 29.8 | 54.5 | 87.4 | 19.3 |
| 22.6 to 23.6 | 0.8 | 4.5 | 10.7 | 19.9 | 33.3 | 7.8 |
| 23.6 to 24.6 | 1.4 | 6.5 | 17.2 | 31.8 | 48.9 | 11.5 |
| 24.6 to 25.6 | 1.3 | 5.0 | 11.9 | 27.1 | 40.6 | 9.6 |
| 25.6 to 26.6 | 1.0 | 2.9 | 8.5 | 17.0 | 26.7 | 6.2 |
| 27.6 to 28.6 | 1.8 | 9.8 | 25.3 | 42.4 | 60.3 | 12.4 |
| 28.6 to 29.5 | 5.3 | 27.2 | 73.3 | 126.4 | 175.1 | 30.9 |
| 29.5 to 30.5 | 0.2 | 1.2 | 3.6 | 6.6 | 6.4 | 1.4 |
| 36.4 to 37.4 | 1.5 | 8.8 | 23.3 | 44.0 | 61.2 | 11.8 |
| 37.4 to 38.4 | 4.6 | 26.2 | 69.0 | 127.9 | 176.9 | 31.2 |

These are the peaks of the mean spectrum at 20 K. A peak is a bin, 0.49 meV wide, that stands over three combined standard errors above the dip between it and any higher one. The search starts after the first bin that lies wholly above 0.1 THz, and at most the ten highest are listed.

| Energy (meV) | THz | S (fm² per meV and atom) | Standard error of S over ten batches of directions |
| --- | --- | --- | --- |
| 2.7 | 0.65 | 0.7478 | ±0.0185 |
| 5.2 | 1.25 | 0.4788 | ±0.0101 |
| 7.1 | 1.73 | 0.3225 | ±0.0052 |
| 12.1 | 2.92 | 0.6032 | ±0.0090 |
| 19.4 | 4.70 | 0.0615 | ±0.0010 |
| 20.4 | 4.94 | 0.0521 | ±0.0010 |
| 22.4 | 5.42 | 0.0544 | ±0.0009 |
| 24.4 | 5.89 | 0.0522 | ±0.0011 |
| 28.8 | 6.96 | 0.1401 | ±0.0014 |
| 37.7 | 9.11 | 0.2000 | ±0.0046 |

## Ordering F1-1

The phonons are the learned potential's, from a supercell of 1400 atoms. In each of 40 shells of Q, 0.25 1/Å thick, 100 vectors were drawn at random. The table gives S(Q, E) in thousandths of fm² per meV and atom, averaged over ranges of Q in 1/Å. Empty rows are skipped. Below the optical modes the scattering comes from few of the vectors, and is the least sure. Warming fills the low modes, but its thermal factor also weakens every one-phonon line, so the warm spectrum can lie under the cold one at high energies.

| Energy (meV) | 20 K, Q 0 to 2 | 20 K, Q 2 to 4 | 20 K, Q 4 to 6 | 20 K, Q 6 to 8 | 20 K, Q 8 to 10 | 300 K, Q 2 to 10 |
| --- | --- | --- | --- | --- | --- | --- |
| 0.0 to 1.0 | 2.6 | 131.1 | 143.0 | 75.1 | 181.8 | 673.2 |
| 1.0 to 2.0 | 13.4 | 128.9 | 346.2 | 571.5 | 909.8 | 1328.4 |
| 2.0 to 3.0 | 17.1 | 202.5 | 487.3 | 841.2 | 1304.0 | 1557.9 |
| 3.0 to 3.9 | 14.2 | 204.5 | 495.2 | 902.4 | 1323.5 | 1380.9 |
| 3.9 to 4.9 | 10.2 | 113.6 | 293.9 | 502.0 | 771.5 | 692.6 |
| 4.9 to 5.9 | 12.3 | 123.2 | 314.5 | 581.3 | 828.3 | 624.9 |
| 5.9 to 6.9 | 10.4 | 77.6 | 195.8 | 362.4 | 537.0 | 348.7 |
| 6.9 to 7.9 | 10.9 | 75.7 | 194.1 | 335.3 | 485.7 | 302.3 |
| 7.9 to 8.9 | 9.4 | 54.4 | 138.4 | 232.6 | 358.2 | 194.2 |
| 8.9 to 9.9 | 2.7 | 11.5 | 27.4 | 48.6 | 77.1 | 38.5 |
| 9.9 to 10.8 | 1.3 | 4.3 | 13.9 | 19.1 | 34.8 | 15.9 |
| 10.8 to 11.8 | 8.0 | 52.3 | 135.1 | 226.7 | 326.8 | 120.5 |
| 11.8 to 12.8 | 9.4 | 63.7 | 164.5 | 284.5 | 373.9 | 143.5 |
| 12.8 to 13.8 | 0.3 | 2.2 | 6.3 | 9.9 | 13.5 | 5.6 |
| 13.8 to 14.8 | 0.9 | 6.0 | 15.6 | 28.2 | 39.9 | 14.8 |
| 14.8 to 15.8 | 0.7 | 5.2 | 13.0 | 23.0 | 34.3 | 11.9 |
| 15.8 to 16.8 | 1.1 | 8.7 | 21.2 | 36.3 | 57.0 | 18.2 |
| 16.8 to 17.7 | 0.3 | 2.4 | 6.0 | 10.9 | 16.1 | 5.2 |
| 17.7 to 18.7 | 0.7 | 5.1 | 12.4 | 22.8 | 32.5 | 10.4 |
| 18.7 to 19.7 | 0.9 | 7.4 | 17.8 | 29.5 | 49.3 | 12.5 |
| 19.7 to 20.7 | 1.6 | 11.7 | 26.9 | 51.2 | 78.6 | 19.5 |
| 20.7 to 21.7 | 0.8 | 6.2 | 15.9 | 27.1 | 42.6 | 10.7 |
| 21.7 to 22.7 | 1.6 | 12.0 | 29.5 | 51.3 | 78.2 | 18.9 |
| 22.7 to 23.7 | 0.8 | 4.7 | 11.3 | 21.4 | 35.5 | 8.3 |
| 23.7 to 24.6 | 0.5 | 2.0 | 5.7 | 11.0 | 17.4 | 4.1 |
| 24.6 to 25.6 | 1.8 | 7.1 | 18.8 | 37.2 | 58.9 | 13.4 |
| 25.6 to 26.6 | 1.5 | 4.5 | 11.8 | 23.1 | 37.3 | 8.9 |
| 28.6 to 29.6 | 5.8 | 30.2 | 77.9 | 131.8 | 184.1 | 34.3 |
| 29.6 to 30.6 | 1.8 | 9.2 | 26.3 | 45.5 | 60.4 | 13.2 |
| 36.5 to 37.5 | 3.1 | 17.0 | 44.8 | 87.9 | 121.2 | 22.6 |
| 37.5 to 38.5 | 3.0 | 17.7 | 46.8 | 85.4 | 120.1 | 22.7 |

These are the peaks of the mean spectrum at 20 K. A peak is a bin, 0.49 meV wide, that stands over three combined standard errors above the dip between it and any higher one. The search starts after the first bin that lies wholly above 0.1 THz, and at most the ten highest are listed.

| Energy (meV) | THz | S (fm² per meV and atom) | Standard error of S over ten batches of directions |
| --- | --- | --- | --- |
| 3.2 | 0.77 | 0.7748 | ±0.0186 |
| 5.2 | 1.25 | 0.5141 | ±0.0073 |
| 7.1 | 1.73 | 0.2952 | ±0.0055 |
| 11.6 | 2.80 | 0.3704 | ±0.0068 |
| 20.5 | 4.95 | 0.0528 | ±0.0009 |
| 22.4 | 5.42 | 0.0441 | ±0.0005 |
| 24.9 | 6.02 | 0.0478 | ±0.0014 |
| 25.9 | 6.26 | 0.0373 | ±0.0010 |
| 28.8 | 6.97 | 0.1413 | ±0.0029 |
| 37.2 | 9.00 | 0.1355 | ±0.0034 |

## Limits

As a test, six supercells were drawn from the harmonic phonons' own distribution of displacements, with zero-point motion. This is the rms force that the harmonic constants miss in them, as a share of the whole, at the first of 100, 300 and 600 K where it passes 40%. The test's supercell is smaller than the phonons', and has harmonic constants of its own. A large share need not shift an element's mean frequency much.

| T (K) | All atoms of ordering F1-219 | Au | Cl | I |
| --- | --- | --- | --- | --- |
| 300 | 36% | 40% | 28% | 30% |
| 600 | 67% | 75% | 43% | 42% |

| T (K) | All atoms of ordering F1-58 | Au | I | Cl |
| --- | --- | --- | --- | --- |
| 300 | 36% | 41% | 29% | 33% |
| 600 | 63% | 71% | 46% | 41% |

| T (K) | All atoms of ordering F1-128 | Au | I | Cl |
| --- | --- | --- | --- | --- |
| 300 | 41% | 47% | 32% | 30% |

| T (K) | All atoms of ordering F1-1 | Cl | I | Au |
| --- | --- | --- | --- | --- |
| 600 | 54% | 44% | 45% | 60% |

The bars cover the sampling alone. Incoherent scattering, absorption, scattering by several phonons and the modes' widths are left out, as is which Q and E an instrument can reach. In ordering F1-219 67% of the rms force at 600 K isn't harmonic, so its values at that temperature and above are rough. For Au in ordering F1-219 40% of the rms force isn't harmonic at 300 K, so that element's motion is rough from there. In ordering F1-58 63% of the rms force at 600 K isn't harmonic, so its values at that temperature and above are rough. For Au in ordering F1-58 41% of the rms force isn't harmonic at 300 K, so that element's motion is rough from there. In ordering F1-128 41% of the rms force at 300 K isn't harmonic, so its values at that temperature and above are rough. In ordering F1-1 54% of the rms force at 600 K isn't harmonic, so its values at that temperature and above are rough. No separate long-range electric term is added to the phonons, so the splitting of longitudinal from transverse optical modes is missing at Γ and rough near it.
